# Bound pairs of defects: HgXe2F6, polymorph S1

The nominal charges in HgXe2F6 are Hg +2, Xe +2 and F -1.

Defects of opposite charge attract, and two antisites that undo each other can sit side by side. So the cheapest neutral exchanges or pairs of vacancies were put in one cell and relaxed, the first on its chosen site and the second on the nearest site of its kind. A vacancy near its own interstitial wasn't tried. Such a pair may heal, but where it doesn't it can be much cheaper than the two apart. Such a cell is neutral, but its dipole still meets its images. That is taken away as for two point charges, of the size that the two have when apart, in the static permittivity, and half of it joins the error bar, taken at their nominal charges if those are larger.

The supercell of 108 atoms, the settings of VASP's r²SCAN+rVV10, the formation energy and the crystal's chemical potentials are those of the native point defects. There the perfect cell's energy was −1448.4175 eV, and HSE06's band edges gave E_v = −3.946 eV and a gap of 2.70 eV.

## The Hg-on-Xe antisite with the Xe-on-Hg antisite

The two sites are 3.94 Å apart in the perfect crystal. VASP printed this energy after each step of the relaxation, in eV, and then these last iterations.

```
   1 F= -.14456440E+04 E0= -.14456440E+04  d E =-.274852E-32
   1 F= -.14471201E+04 E0= -.14471201E+04  d E =-.144712E+04
   2 F= -.14468415E+04 E0= -.14468415E+04  d E =-.144684E+04
   3 F= -.14471254E+04 E0= -.14471254E+04  d E =-.144713E+04
   4 F= -.14473235E+04 E0= -.14473235E+04  d E =-.144732E+04
   5 F= -.14474491E+04 E0= -.14474491E+04  d E =-.144745E+04
   6 F= -.14474788E+04 E0= -.14474788E+04  d E =-.144748E+04
   7 F= -.14475402E+04 E0= -.14475402E+04  d E =-.144754E+04
   8 F= -.14475770E+04 E0= -.14475770E+04  d E =-.144758E+04
   9 F= -.14476531E+04 E0= -.14476531E+04  d E =-.144765E+04
  10 F= -.14476868E+04 E0= -.14476868E+04  d E =-.144769E+04
  11 F= -.14477820E+04 E0= -.14477820E+04  d E =-.144778E+04
  12 F= -.14478237E+04 E0= -.14478237E+04  d E =-.144782E+04
  13 F= -.14478649E+04 E0= -.14478649E+04  d E =-.144786E+04
  14 F= -.14479067E+04 E0= -.14479067E+04  d E =-.144791E+04
  15 F= -.14479317E+04 E0= -.14479317E+04  d E =-.144793E+04
  16 F= -.14479095E+04 E0= -.14479095E+04  d E =-.144791E+04
  17 F= -.14479686E+04 E0= -.14479686E+04  d E =-.144797E+04
  18 F= -.14479554E+04 E0= -.14479554E+04  d E =-.144796E+04
  19 F= -.14479798E+04 E0= -.14479798E+04  d E =-.144798E+04
  20 F= -.14479549E+04 E0= -.14479549E+04  d E =-.144795E+04
  21 F= -.14479950E+04 E0= -.14479950E+04  d E =-.144799E+04
  22 F= -.14479693E+04 E0= -.14479693E+04  d E =-.144797E+04
  23 F= -.14480032E+04 E0= -.14480032E+04  d E =-.144800E+04
  24 F= -.14479954E+04 E0= -.14479954E+04  d E =-.144800E+04
  25 F= -.14480062E+04 E0= -.14480062E+04  d E =-.144801E+04
  26 F= -.14480005E+04 E0= -.14480005E+04  d E =-.144800E+04
  27 F= -.14480160E+04 E0= -.14480160E+04  d E =-.144802E+04
  28 F= -.14479990E+04 E0= -.14479990E+04  d E =-.144800E+04
  29 F= -.14480198E+04 E0= -.14480198E+04  d E =-.144802E+04
  30 F= -.14479893E+04 E0= -.14479893E+04  d E =-.144799E+04
  31 F= -.14480288E+04 E0= -.14480288E+04  d E =-.144803E+04
  32 F= -.14480224E+04 E0= -.14480224E+04  d E =-.144802E+04
  33 F= -.14480321E+04 E0= -.14480321E+04  d E =-.144803E+04
  34 F= -.14479819E+04 E0= -.14479819E+04  d E =-.144798E+04
  35 F= -.14480361E+04 E0= -.14480361E+04  d E =-.144804E+04
  36 F= -.14480257E+04 E0= -.14480257E+04  d E =-.144803E+04
  37 F= -.14480328E+04 E0= -.14480328E+04  d E =-.144803E+04
  38 F= -.14480292E+04 E0= -.14480292E+04  d E =-.144803E+04
  39 F= -.14480368E+04 E0= -.14480368E+04  d E =-.144804E+04
  40 F= -.14480305E+04 E0= -.14480305E+04  d E =-.144803E+04
   1 F= -.14480304E+04 E0= -.14480304E+04  d E =-.249234E-11

       N       E                     dE             d eps       ncg     rms          rms(c)
DAV:   1    -0.144803053975E+04   -0.14480E+04   -0.10945E-03   704   0.122E-01    0.639E-02
DAV:   2    -0.144803039513E+04    0.14462E-03   -0.17277E-04   480   0.973E-02    0.273E-02
DAV:   3    -0.144803038235E+04    0.12773E-04   -0.32215E-04   504   0.787E-02    0.108E-02
DAV:   4    -0.144803038820E+04   -0.58458E-05   -0.98642E-05   480   0.535E-02
   1 F= -.14480304E+04 E0= -.14480304E+04  d E =-.249234E-11

  free  energy   TOTEN  =     -1448.03038820 eV
  energy  without entropy=    -1448.03038820  energy(sigma->0) =    -1448.03038820
```

With the other k-point the same atoms gave this.

```
   1 F= -.14495862E+04 E0= -.14495862E+04  d E =-.315841E-17
```

Among the native defects, the two relaxed states gave these values.

| State | E_defect − E_perfect (eV) | Far atoms' constant (V) | E_corr (eV) | E_f against the pure elements, at E_F = 0 (eV) |
|---|---|---|---|---|
| Hg-on-Xe antisite at 0 | −28.744 | 0.000 | 0.000 | −3.21 |
| Xe-on-Hg antisite at 0 | 28.950 | 0.000 | 0.000 | 3.42 |

The pair's cell lies −1448.0304 − (−1448.4175) = 0.387 eV from the perfect one, and its largest force ended at 0.195 eV/Å. The relaxation and the second sampling of k took 102 min of wall time on 16 CPU cores. Far apart the two are cheapest at charges 0 and 0, where they cost (−28.744) + (0.000) + (28.950) + (0.000) = 0.205 eV, counting each one's difference and its correction. Their binding energy is 0.205 − (0.387) = −0.18 ± 0.08 eV, where a positive value means that they attract. The error bar covers the k-points, the corrections and the three relaxations, and leaves out strain between images and the functional. An exchange adds and removes nothing, so the pair costs 0.39 eV under any conditions.

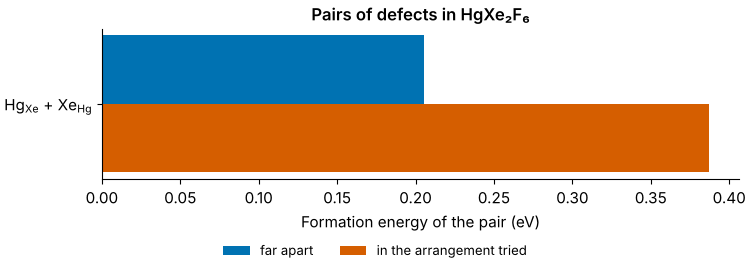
Each neutral pair's formation energy with its two defects far apart, and with the second on the nearest site of its kind to the first one's chosen site, which needn't be the closest pair in the crystal. The difference is their binding energy. A subscript is the site.

One arrangement of each pair was tried: the first defect on its chosen site, and the second on the nearest to that, which needn't be its own best. Another may bind more strongly.
